# The search for the structures of Mn2Si3S9O

The nominal charges in Mn2Si3S9O are Mn +4, Si +4, S -2 and O -2. A search relaxed 38953 starts, in cells of up to 60 atoms, and found 4572 distinct states, numbered from the lowest. These energies come from a learned interatomic potential, not from DFT, and are for static structures at zero pressure. They are in meV per atom above the lowest state. A structure is given by its space group, its conventional cell in Å and degrees, and one atom of each site, with its Wyckoff position and fractional coordinates. Wave vectors and meshes refer to the primitive cell that was calculated, which isn't always the one printed. An atom's neighbours are those within 1.2 times the distance of its nearest, with each distance scaled by the two atoms' covalent radii, and any within the sum of those radii.

## The course of the search

Of the states, 1 lies within 5 meV/atom of the lowest, 13 within 10, 134 within 25, 1041 within 50 and 2925 within 100. After the first search, 3 more lineages each began from starts of their own, and then all were merged. Before the merger the first search ended at +6.4 meV/atom, and the others at +32.1, +25.3 and 0.0. No start reached the lowest state directly: it came from changing or reordering another, so a lower state may well exist. Within 50 meV/atom of it, starts reached 1032 states, 682 of them only once and 42 twice. By the Chao1 estimate about 5400 more in that range were missed.

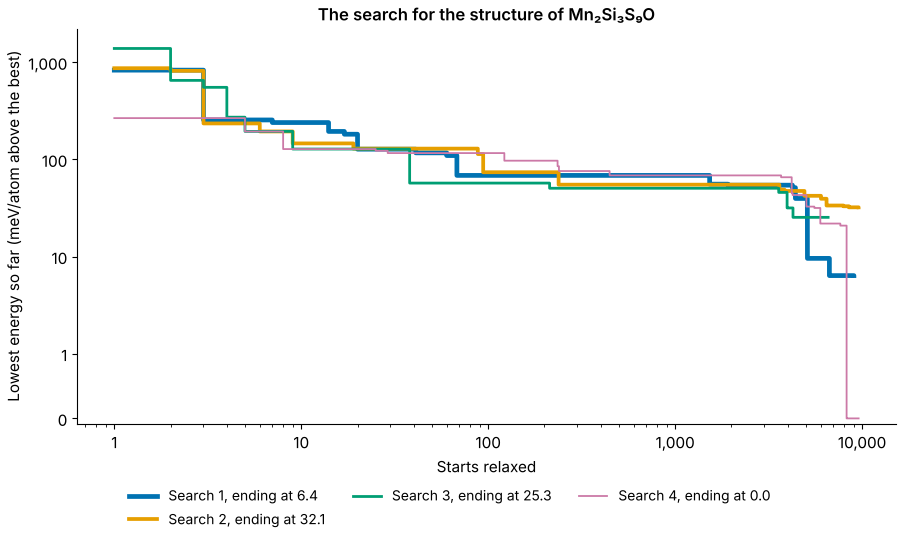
The lowest energy against the number of starts in 4 independent searches, which ended at 6.4, 32.1, 25.3 and 0.0 meV/atom above the lowest state. They were then merged, and 3,960 more starts, not shown, found nothing lower. The energy axis is linear up to 1 meV/atom and logarithmic above.

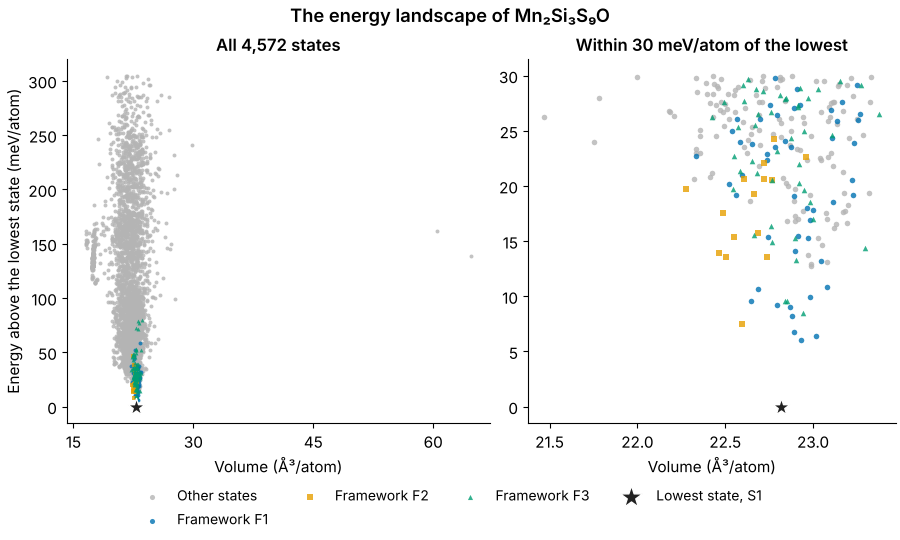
The energy and volume of the 4,572 states that the search relaxed fully, of which 245 lie within 30 meV/atom of the lowest. The lowest, S1, has space group P1 and 22.82 Å³/atom. Only the lower starts were followed to the end, so high states are under-counted. A framework's colour marks any state that loosely matches its geometry, in a cell of any size.

## The low-lying structures

S1, with 15 atoms in the cell that was calculated:
P1; a 6.772, b 7.046, c 8.096, α 101.9, β 97.1, γ 111.8
Mn 0.675 0.925 0.827
Mn 0.168 0.588 0.812
Si 0.265 0.858 0.521
Si 0.505 0.043 0.237
Si 0.193 0.108 0.928
S 0.916 0.712 0.430
S 0.426 0.284 0.165
S 0.977 0.804 0.919
S 0.401 0.136 0.742
S 0.844 0.203 0.371
S 0.504 0.787 0.053
S 0.387 0.642 0.583
S 0.988 0.267 0.893
S 0.826 0.458 0.538
O 0.354 0.955 0.368
Mn has 5 S at 2.41–2.88 Å; Si has 4 S/O at 1.61–2.18 Å; S–S contacts of 2.07 Å.
Volume 22.82 Å³/atom. Energy 0.0 meV/atom.
By those neighbours, the Mn polyhedra share corners and edges with one another and form sheets; the Si polyhedra share corners with one another and form chains. All the bonds between cations and anions together form a three-dimensional network.

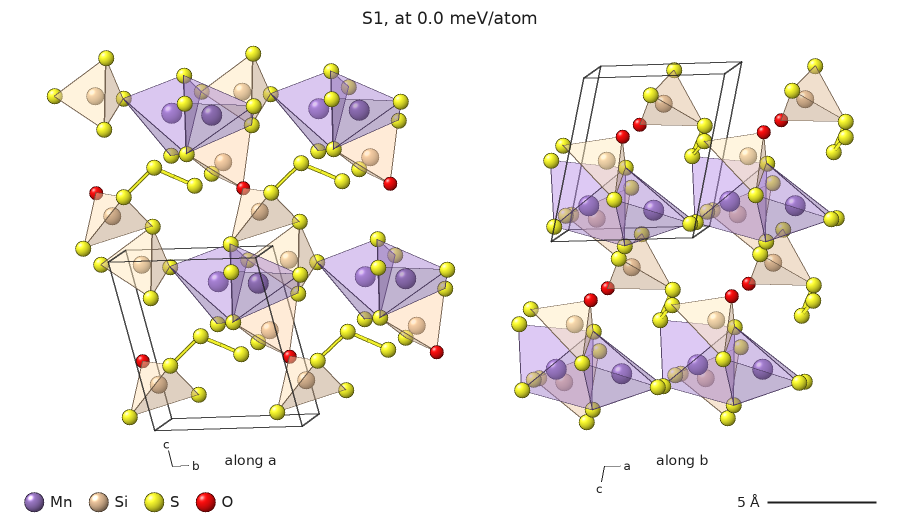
S1, at 0.0 meV/atom, seen along a (left) and along b (right), with its conventional cell outlined. Polyhedra are drawn round Mn and Si.

S2, with 60 atoms in the cell that was calculated:
P1; a 9.660, b 11.740, c 12.746, α 74.1, β 84.4, γ 82.6
Mn 0.262 0.856 0.343
Mn 0.340 0.832 0.085
Mn 0.547 0.624 0.834
Mn 0.585 0.590 0.583
Mn 0.788 0.384 0.338
Mn 0.836 0.351 0.089
Mn 0.030 0.134 0.847
Mn 0.094 0.097 0.590
Si 0.373 0.104 0.130
Si 0.002 0.784 0.256
Si 0.517 0.534 0.091
Si 0.641 0.844 0.627
Si 0.230 0.529 0.756
Si 0.781 0.287 0.597
Si 0.850 0.617 0.120
Si 0.481 0.272 0.258
Si 0.079 0.062 0.101
Si 0.121 0.356 0.638
Si 0.744 0.016 0.751
Si 0.290 0.794 0.600
S 0.664 0.907 0.452
S 0.002 0.966 0.263
S 0.375 0.692 0.494
S 0.641 0.592 0.196
S 0.918 0.695 0.416
S 0.700 0.243 0.256
S 0.449 0.927 0.203
S 0.664 0.433 0.497
S 0.706 0.750 0.405
S 0.889 0.659 0.945
S 0.140 0.710 0.721
S 0.628 0.440 0.987
S 0.905 0.344 0.704
S 0.164 0.456 0.925
S 0.961 0.990 0.759
S 0.738 0.671 0.686
S 0.922 0.183 0.016
S 0.950 0.496 0.911
S 0.158 0.414 0.463
S 0.370 0.443 0.207
S 0.890 0.200 0.487
S 0.866 0.792 0.134
S 0.424 0.211 0.430
S 0.205 0.703 0.251
S 0.972 0.459 0.193
S 0.193 0.948 0.497
S 0.211 0.255 0.422
S 0.457 0.159 0.963
S 0.635 0.189 0.710
S 0.143 0.957 0.994
S 0.430 0.842 0.701
S 0.675 0.935 0.917
S 0.447 0.486 0.754
S 0.227 0.188 0.704
S 0.409 0.682 0.987
S 0.467 0.003 0.914
O 0.423 0.192 0.191
O 0.702 0.944 0.668
O 0.203 0.126 0.132
O 0.162 0.464 0.680
Mn has 5 S at 2.40–2.91 Å; Si has 4 S/O at 1.60–2.18 Å; S–S contacts of 2.07 Å.
Volume 22.93 Å³/atom. Energy +6.1 meV/atom.
By those neighbours, the Mn polyhedra share corners and edges with one another and form sheets; the Si polyhedra share corners with one another and form chains. All the bonds between cations and anions together form a three-dimensional network.

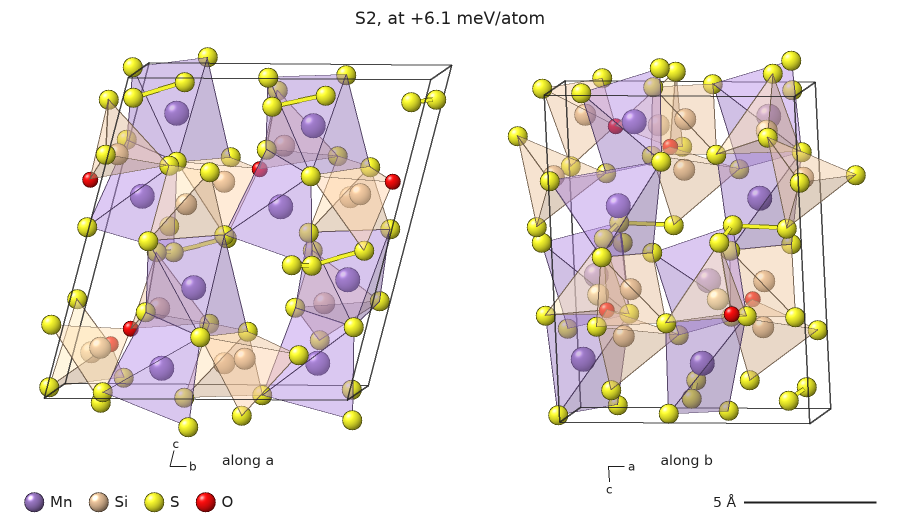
S2, at +6.1 meV/atom, seen along a (left) and along b (right), with its conventional cell outlined. Polyhedra are drawn round Mn and Si.

S3, with 30 atoms in the cell that was calculated:
P1; a 7.717, b 9.665, c 9.874, α 72.6, β 82.5, γ 80.4
Mn 0.118 0.191 0.925
Mn 0.524 0.104 0.023
Mn 0.626 0.680 0.412
Mn 0.029 0.607 0.502
Si 0.811 0.319 0.714
Si 0.190 0.152 0.254
Si 0.839 0.321 0.374
Si 0.324 0.799 0.199
Si 0.677 0.681 0.733
Si 0.322 0.846 0.849
S 0.258 0.699 0.051
S 0.806 0.180 0.923
S 0.613 0.128 0.277
S 0.888 0.538 0.324
S 0.639 0.346 0.233
S 0.383 0.091 0.409
S 0.106 0.974 0.200
S 0.581 0.850 0.162
S 0.277 0.297 0.063
S 0.745 0.202 0.581
S 0.324 0.642 0.400
S 0.890 0.840 0.862
S 0.376 0.056 0.833
S 0.111 0.864 0.718
S 0.845 0.624 0.901
S 0.592 0.493 0.697
S 0.067 0.375 0.680
S 0.792 0.800 0.536
O 0.013 0.218 0.331
O 0.491 0.772 0.767
Mn has 4 or 5 S at 2.40–2.90 Å; Si has 4 S/O at 1.61–2.18 Å; S–S contacts of 2.06–2.08 Å.
Volume 23.02 Å³/atom. Energy +6.4 meV/atom.
By those neighbours, the Mn polyhedra share corners and edges with one another and form sheets; the Si polyhedra share corners with one another and form chains. All the bonds between cations and anions together form isolated groups and a three-dimensional network.

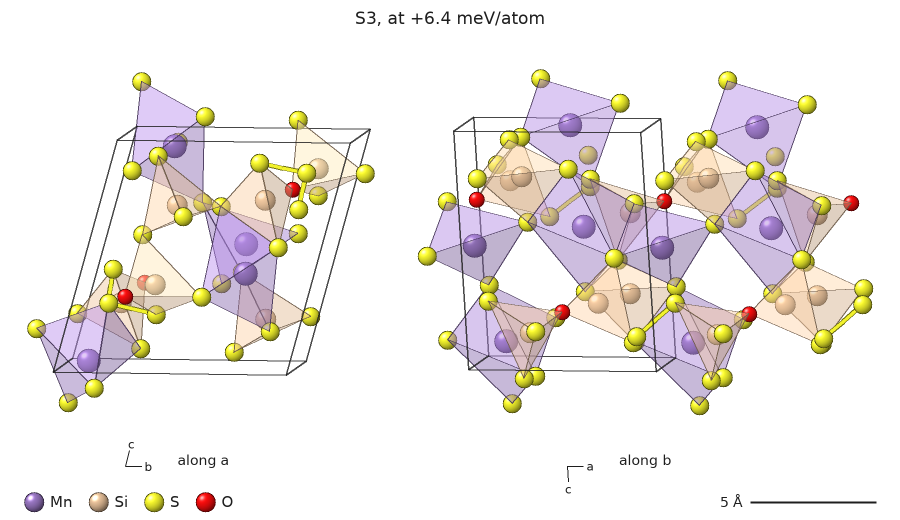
S3, at +6.4 meV/atom, seen along a (left) and along b (right), with its conventional cell outlined. Polyhedra are drawn round Mn and Si.

S4, with 60 atoms in the cell that was calculated:
P1; a 9.888, b 11.582, c 12.652, α 73.7, β 83.4, γ 82.4
Mn 0.298 0.884 0.338
Mn 0.336 0.844 0.085
Mn 0.524 0.636 0.847
Mn 0.594 0.599 0.590
Mn 0.747 0.355 0.344
Mn 0.837 0.329 0.088
Mn 0.032 0.123 0.838
Mn 0.078 0.088 0.584
Si 0.347 0.119 0.114
Si 0.998 0.782 0.253
Si 0.556 0.563 0.105
Si 0.617 0.861 0.634
Si 0.248 0.510 0.755
Si 0.798 0.298 0.599
Si 0.878 0.614 0.132
Si 0.499 0.273 0.258
Si 0.023 0.023 0.097
Si 0.144 0.341 0.630
Si 0.727 0.032 0.754
Si 0.287 0.786 0.599
S 0.652 0.924 0.458
S 0.398 0.700 0.488
S 0.668 0.683 0.152
S 0.375 0.293 0.128
S 0.923 0.732 0.423
S 0.701 0.196 0.255
S 0.468 0.960 0.185
S 0.713 0.458 0.494
S 0.714 0.767 0.411
S 0.949 0.658 0.958
S 0.142 0.687 0.715
S 0.653 0.468 0.995
S 0.934 0.342 0.703
S 0.173 0.429 0.923
S 0.938 0.983 0.756
S 0.721 0.692 0.702
S 0.891 0.161 0.003
S 0.969 0.496 0.917
S 0.172 0.407 0.453
S 0.496 0.455 0.270
S 0.876 0.194 0.492
S 0.140 0.101 0.190
S 0.407 0.179 0.417
S 0.210 0.739 0.263
S 0.934 0.430 0.206
S 0.168 0.931 0.498
S 0.204 0.249 0.404
S 0.385 0.160 0.936
S 0.646 0.217 0.721
S 0.135 0.940 0.983
S 0.405 0.847 0.703
S 0.656 0.953 0.923
S 0.460 0.486 0.762
S 0.229 0.162 0.690
S 0.390 0.664 0.018
S 0.448 0.993 0.906
O 0.947 0.923 0.196
O 0.659 0.971 0.675
O 0.947 0.701 0.184
O 0.207 0.438 0.673
Mn has 4 or 5 S at 2.40–2.81 Å; Si has 4 S/O at 1.61–2.18 Å; S–S contacts of 2.06–2.07 Å.
Volume 22.89 Å³/atom. Energy +6.7 meV/atom.
By those neighbours, the Mn polyhedra share corners and edges with one another and form sheets; the Si polyhedra share corners with one another and form chains. All the bonds between cations and anions together form a three-dimensional network.

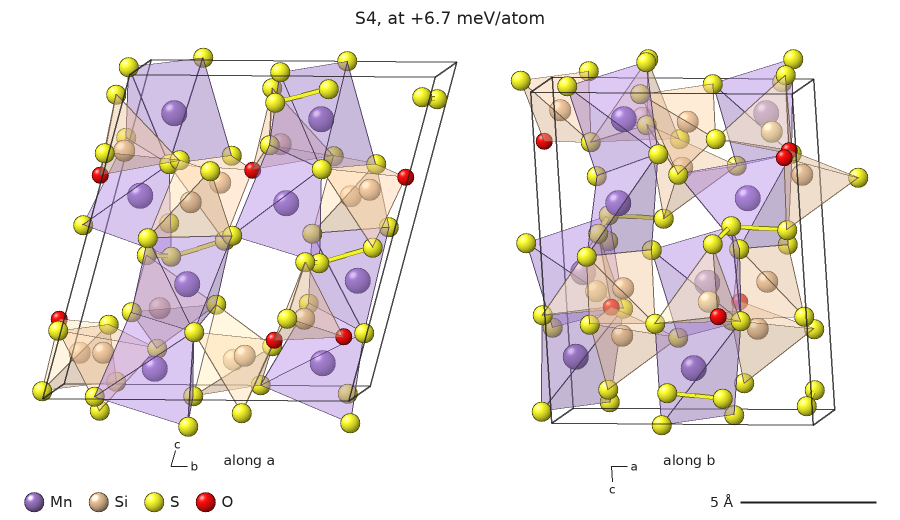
S4, at +6.7 meV/atom, seen along a (left) and along b (right), with its conventional cell outlined. Polyhedra are drawn round Mn and Si.

S5, with 30 atoms in the cell that was calculated:
P1; a 6.983, b 9.321, c 11.237, α 77.7, β 87.8, γ 71.7
Mn 0.817 0.232 0.920
Mn 0.907 0.482 0.681
Mn 0.291 0.746 0.431
Mn 0.406 0.991 0.182
Si 0.503 0.585 0.880
Si 0.331 0.601 0.149
Si 0.436 0.425 0.634
Si 0.023 0.114 0.361
Si 0.834 0.124 0.614
Si 0.945 0.926 0.132
S 0.953 0.322 0.222
S 0.010 0.686 0.135
S 0.139 0.033 0.032
S 0.413 0.403 0.831
S 0.399 0.369 0.256
S 0.485 0.703 0.243
S 0.820 0.511 0.891
S 0.664 0.043 0.041
S 0.231 0.300 0.145
S 0.375 0.810 0.771
S 0.517 0.187 0.625
S 0.615 0.557 0.549
S 0.919 0.930 0.325
S 0.080 0.815 0.816
S 0.996 0.197 0.728
S 0.332 0.011 0.402
S 0.157 0.536 0.540
S 0.930 0.872 0.650
O 0.417 0.588 0.015
O 0.889 0.172 0.472
Mn has 4 or 5 S at 2.39–2.87 Å; Si has 4 S/O at 1.61–2.19 Å; S–S contacts of 2.05–2.09 Å.
Volume 22.60 Å³/atom. Energy +7.5 meV/atom.
By those neighbours, the Mn polyhedra share corners and edges with one another and form sheets; the Si polyhedra share corners with one another and form chains. All the bonds between cations and anions together form isolated groups and a three-dimensional network.

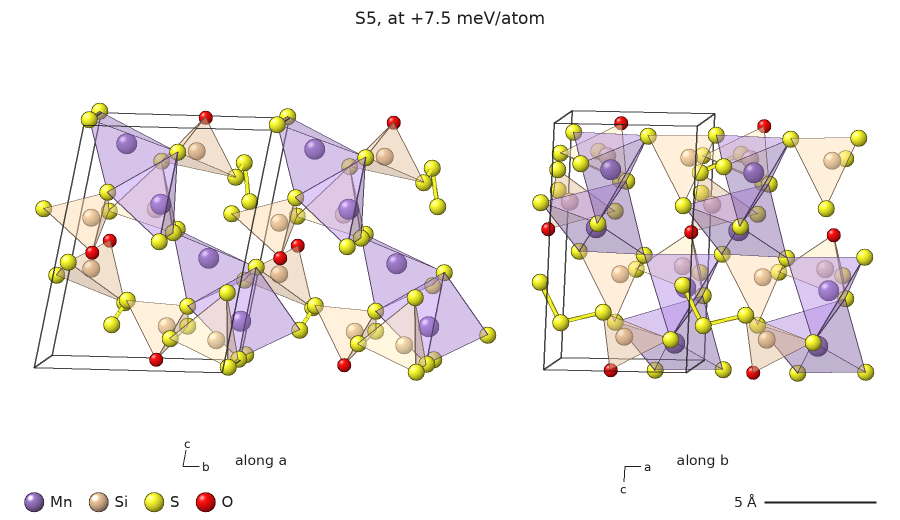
S5, at +7.5 meV/atom, seen along a (left) and along b (right), with its conventional cell outlined. Polyhedra are drawn round Mn and Si.

S6, with 30 atoms in the cell that was calculated:
P1; a 7.787, b 8.015, c 11.514, α 89.4, β 87.3, γ 73.0
Mn 0.812 0.145 0.128
Mn 0.384 0.154 0.208
Mn 0.318 0.128 0.629
Mn 0.890 0.196 0.705
Si 0.556 0.463 0.290
Si 0.281 0.796 0.758
Si 0.131 0.127 0.951
Si 0.061 0.485 0.838
Si 0.776 0.739 0.265
Si 0.657 0.065 0.450
S 0.786 0.627 0.883
S 0.372 0.986 0.849
S 0.887 0.096 0.906
S 0.518 0.635 0.666
S 0.663 0.916 0.136
S 0.516 0.385 0.123
S 0.633 0.131 0.627
S 0.642 0.484 0.803
S 0.310 0.553 0.394
S 0.859 0.823 0.421
S 0.400 0.057 0.412
S 0.770 0.247 0.355
S 0.197 0.659 0.897
S 0.022 0.582 0.181
S 0.124 0.922 0.624
S 0.077 0.402 0.664
S 0.147 0.057 0.126
S 0.142 0.431 0.318
O 0.137 0.327 0.929
O 0.642 0.622 0.298
Mn has 5 S at 2.43–2.77 Å; Si has 4 S/O at 1.61–2.18 Å; S–S contacts of 2.07 Å.
Volume 22.88 Å³/atom. Energy +8.2 meV/atom.
By those neighbours, the Mn polyhedra share corners and edges with one another and form sheets; the Si polyhedra share corners with one another and form chains. All the bonds between cations and anions together form a three-dimensional network.

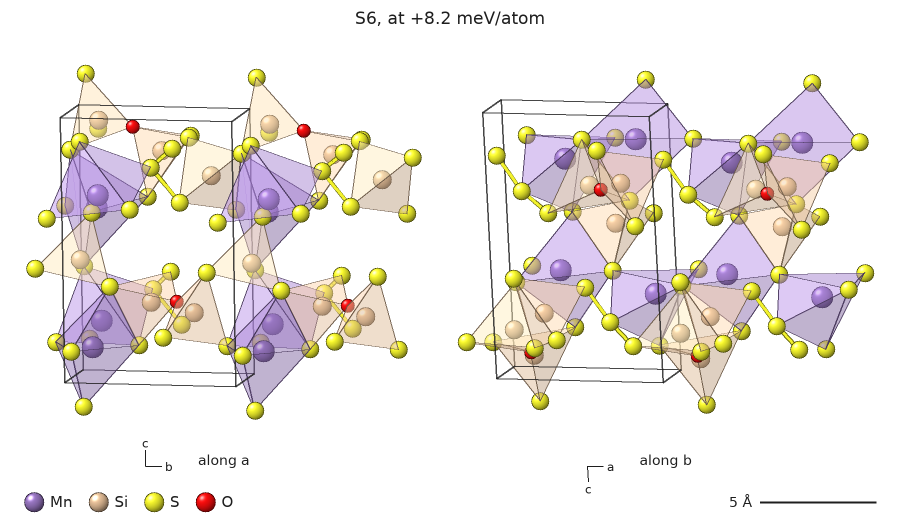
S6, at +8.2 meV/atom, seen along a (left) and along b (right), with its conventional cell outlined. Polyhedra are drawn round Mn and Si.

S7, with 60 atoms in the cell that was calculated:
P1; a 9.623, b 11.698, c 13.275, α 76.2, β 72.1, γ 81.7
Mn 0.174 0.380 0.519
Mn 0.099 0.223 0.765
Mn 0.680 0.894 0.524
Mn 0.598 0.239 0.273
Mn 0.169 0.874 0.021
Mn 0.096 0.723 0.266
Mn 0.675 0.386 0.019
Mn 0.595 0.731 0.763
Si 0.292 0.926 0.763
Si 0.171 0.018 0.200
Si 0.327 0.753 0.587
Si 0.811 0.939 0.269
Si 0.638 0.028 0.719
Si 0.815 0.258 0.601
Si 0.288 0.423 0.261
Si 0.168 0.516 0.707
Si 0.334 0.251 0.084
Si 0.810 0.438 0.763
Si 0.642 0.524 0.212
Si 0.802 0.763 0.104
S 0.678 0.898 0.183
S 0.142 0.028 0.866
S 0.328 0.974 0.377
S 0.545 0.718 0.596
S 0.332 0.792 0.419
S 0.117 0.030 0.365
S 0.978 0.038 0.144
S 0.876 0.799 0.380
S 0.289 0.859 0.165
S 0.182 0.883 0.662
S 0.679 0.052 0.369
S 0.777 0.993 0.903
S 0.031 0.206 0.604
S 0.845 0.302 0.429
S 0.565 0.024 0.888
S 0.458 0.038 0.651
S 0.345 0.278 0.372
S 0.778 0.879 0.679
S 0.687 0.401 0.668
S 0.137 0.526 0.362
S 0.323 0.484 0.882
S 0.543 0.211 0.107
S 0.362 0.303 0.912
S 0.107 0.519 0.874
S 0.982 0.537 0.643
S 0.867 0.293 0.874
S 0.291 0.360 0.667
S 0.182 0.378 0.159
S 0.680 0.550 0.865
S 0.625 0.334 0.438
S 0.019 0.707 0.109
S 0.817 0.812 0.934
S 0.586 0.514 0.384
S 0.459 0.531 0.147
S 0.355 0.782 0.873
S 0.787 0.382 0.165
O 0.259 0.626 0.632
O 0.717 0.146 0.652
O 0.261 0.126 0.118
O 0.707 0.649 0.152
Mn has 4 or 5 S at 2.39–2.89 Å; Si has 4 S/O at 1.60–2.17 Å; S–S contacts of 2.06–2.08 Å.
Volume 22.94 Å³/atom. Energy +8.5 meV/atom.
By those neighbours, the Mn polyhedra share corners and edges with one another and form sheets; the Si polyhedra share corners with one another and form chains. All the bonds between cations and anions together form isolated groups and a three-dimensional network.

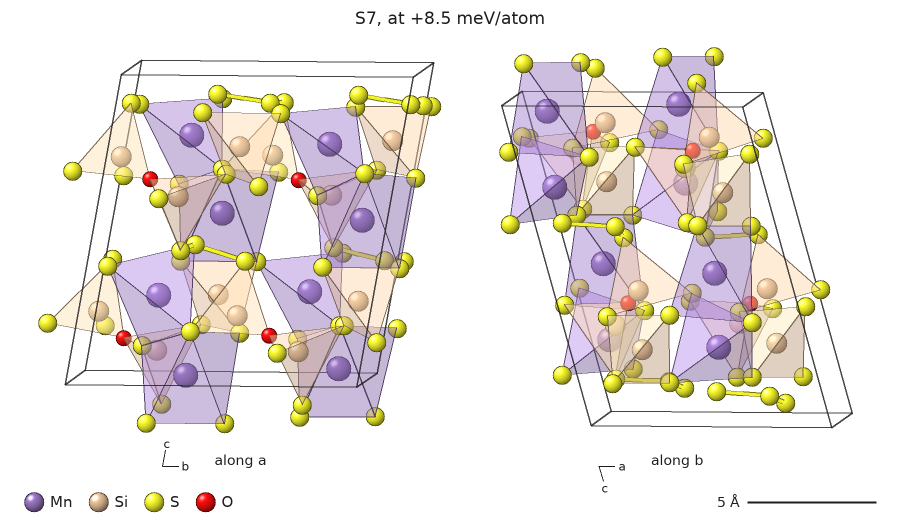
S7, at +8.5 meV/atom, seen along a (left) and along b (right), with its conventional cell outlined. Polyhedra are drawn round Mn and Si.

S8, with 60 atoms in the cell that was calculated:
P1; a 9.678, b 11.248, c 13.239, α 75.9, β 81.6, γ 81.0
Mn 0.559 0.325 0.544
Mn 0.360 0.484 0.704
Mn 0.278 0.572 0.029
Mn 0.097 0.733 0.194
Mn 0.007 0.802 0.516
Mn 0.853 0.964 0.698
Mn 0.805 0.093 0.028
Mn 0.601 0.227 0.211
Si 0.167 0.331 0.584
Si 0.367 0.893 0.964
Si 0.517 0.368 0.965
Si 0.922 0.600 0.063
Si 0.125 0.110 0.491
Si 0.256 0.607 0.445
Si 0.659 0.869 0.554
Si 0.871 0.364 0.001
Si 0.034 0.897 0.940
Si 0.425 0.113 0.060
Si 0.603 0.616 0.471
Si 0.799 0.151 0.449
S 0.492 0.971 0.637
S 0.225 0.942 0.848
S 0.772 0.176 0.602
S 0.562 0.828 0.882
S 0.091 0.945 0.599
S 0.347 0.285 0.665
S 0.869 0.013 0.866
S 0.581 0.987 0.765
S 0.240 0.153 0.163
S 0.998 0.193 0.369
S 0.497 0.423 0.106
S 0.172 0.447 0.431
S 0.327 0.067 0.405
S 0.859 0.229 0.139
S 0.074 0.523 0.166
S 0.636 0.273 0.376
S 0.321 0.213 0.276
S 0.987 0.396 0.682
S 0.734 0.334 0.897
S 0.221 0.645 0.593
S 0.036 0.707 0.927
S 0.528 0.802 0.469
S 0.076 0.317 0.925
S 0.615 0.494 0.617
S 0.801 0.761 0.654
S 0.406 0.519 0.869
S 0.070 0.458 0.791
S 0.738 0.691 0.140
S 0.470 0.564 0.378
S 0.009 0.934 0.089
S 0.794 0.968 0.425
S 0.813 0.589 0.391
S 0.342 0.743 0.091
S 0.594 0.037 0.147
S 0.153 0.769 0.354
S 0.812 0.737 0.263
O 0.458 0.237 0.972
O 0.129 0.206 0.563
O 0.854 0.506 0.015
O 0.382 0.018 0.999
Mn has 4 or 5 S at 2.41–2.91 Å (uncounted ones from 2.90); Si has 4 S/O at 1.61–2.18 Å; S–S contacts of 2.06–2.08 Å.
Volume 22.87 Å³/atom. Energy +9.0 meV/atom.
By those neighbours, the Mn polyhedra share corners and edges with one another and form sheets; the Si polyhedra share corners with one another and form chains. All the bonds between cations and anions together form isolated groups and a three-dimensional network.

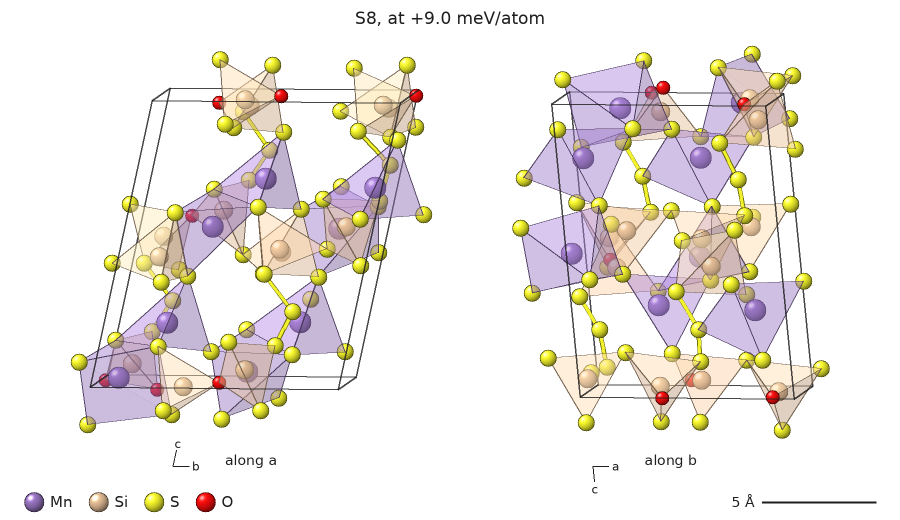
S8, at +9.0 meV/atom, seen along a (left) and along b (right), with its conventional cell outlined. Polyhedra are drawn round Mn and Si.

S9, with 60 atoms in the cell that was calculated:
P1; a 9.718, b 11.621, c 12.673, α 74.8, β 84.2, γ 83.2
Mn 0.249 0.853 0.346
Mn 0.330 0.829 0.082
Mn 0.561 0.597 0.841
Mn 0.576 0.588 0.579
Mn 0.810 0.392 0.340
Mn 0.842 0.345 0.089
Mn 0.011 0.133 0.848
Mn 0.095 0.098 0.593
Si 0.381 0.107 0.135
Si 0.996 0.776 0.254
Si 0.521 0.530 0.092
Si 0.621 0.844 0.623
Si 0.237 0.535 0.757
Si 0.781 0.288 0.598
Si 0.848 0.620 0.112
Si 0.497 0.271 0.265
Si 0.054 0.063 0.105
Si 0.116 0.364 0.642
Si 0.730 0.014 0.750
Si 0.316 0.801 0.597
S 0.682 0.908 0.451
S 0.996 0.956 0.269
S 0.367 0.688 0.492
S 0.643 0.595 0.193
S 0.906 0.679 0.409
S 0.714 0.249 0.265
S 0.434 0.924 0.204
S 0.665 0.430 0.495
S 0.701 0.753 0.399
S 0.878 0.655 0.935
S 0.183 0.722 0.736
S 0.629 0.424 0.994
S 0.899 0.350 0.705
S 0.163 0.460 0.926
S 0.947 0.987 0.753
S 0.724 0.674 0.684
S 0.885 0.164 0.021
S 0.952 0.490 0.908
S 0.165 0.418 0.467
S 0.375 0.437 0.210
S 0.898 0.203 0.489
S 0.171 0.182 0.154
S 0.871 0.796 0.123
S 0.430 0.214 0.436
S 0.199 0.698 0.247
S 0.976 0.467 0.183
S 0.210 0.953 0.499
S 0.219 0.257 0.425
S 0.446 0.156 0.962
S 0.632 0.192 0.711
S 0.144 0.969 0.993
S 0.672 0.937 0.919
S 0.448 0.473 0.752
S 0.215 0.195 0.712
S 0.417 0.676 0.982
S 0.464 0.996 0.918
O 0.462 0.182 0.194
O 0.665 0.944 0.675
O 0.453 0.835 0.645
O 0.154 0.478 0.681
Mn has 4 or 5 S at 2.39–2.86 Å; Si has 4 S/O at 1.61–2.18 Å; S–S contacts of 2.06–2.08 Å.
Volume 22.80 Å³/atom. Energy +9.2 meV/atom.
By those neighbours, the Mn polyhedra share corners and edges with one another and form sheets; the Si polyhedra share corners with one another and form chains. All the bonds between cations and anions together form a three-dimensional network.

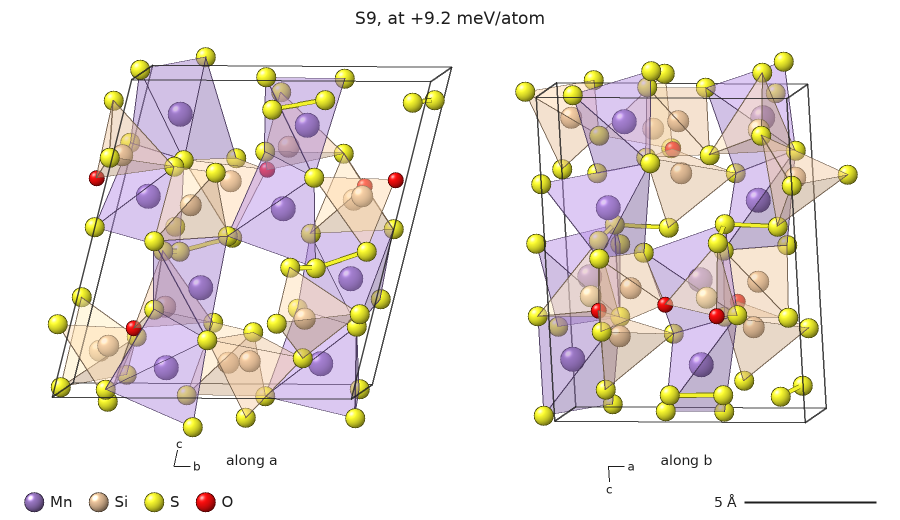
S9, at +9.2 meV/atom, seen along a (left) and along b (right), with its conventional cell outlined. Polyhedra are drawn round Mn and Si.

S10, with 60 atoms in the cell that was calculated:
P1; a 9.791, b 11.222, c 13.300, α 79.8, β 72.5, γ 79.5
Mn 0.717 0.911 0.521
Mn 0.793 0.668 0.691
Mn 0.237 0.424 0.515
Mn 0.307 0.176 0.693
Mn 0.218 0.922 0.025
Mn 0.309 0.679 0.194
Mn 0.732 0.420 0.013
Mn 0.799 0.174 0.197
Si 0.048 0.872 0.541
Si 0.143 0.142 0.464
Si 0.005 0.628 0.426
Si 0.036 0.368 0.067
Si 0.657 0.606 0.471
Si 0.001 0.130 0.932
Si 0.555 0.873 0.041
Si 0.652 0.140 0.959
Si 0.504 0.624 0.927
Si 0.558 0.352 0.561
Si 0.148 0.627 0.977
Si 0.498 0.122 0.431
S 0.698 0.212 0.629
S 0.345 0.127 0.345
S 0.958 0.029 0.083
S 0.005 0.826 0.404
S 0.993 0.251 0.384
S 0.121 0.235 0.592
S 0.852 0.879 0.663
S 0.696 0.030 0.349
S 0.047 0.147 0.260
S 0.224 0.760 0.589
S 0.848 0.620 0.346
S 0.980 0.541 0.581
S 0.007 0.326 0.922
S 0.376 0.808 0.444
S 0.610 0.718 0.590
S 0.831 0.393 0.174
S 0.203 0.536 0.343
S 0.002 0.721 0.885
S 0.187 0.237 0.133
S 0.856 0.129 0.842
S 0.456 0.023 0.583
S 0.513 0.819 0.906
S 0.501 0.245 0.877
S 0.618 0.231 0.089
S 0.358 0.894 0.161
S 0.205 0.043 0.854
S 0.550 0.134 0.759
S 0.717 0.760 0.107
S 0.341 0.618 0.852
S 0.481 0.540 0.083
S 0.515 0.316 0.419
S 0.813 0.662 0.981
S 0.119 0.728 0.100
S 0.353 0.395 0.665
S 0.689 0.520 0.836
S 0.483 0.645 0.395
O 0.092 0.008 0.503
O 0.654 0.463 0.521
O 0.608 0.004 0.994
O 0.112 0.491 0.027
Mn has 4 to 6 S at 2.39–2.89 Å (uncounted ones from 2.98); Si has 4 S/O at 1.60–2.19 Å; S–S contacts of 2.05–2.10 Å.
Volume 22.65 Å³/atom. Energy +9.5 meV/atom.
By those neighbours, the Mn polyhedra share corners and edges with one another and form sheets; the Si polyhedra share corners with one another and form chains. All the bonds between cations and anions together form isolated groups and a three-dimensional network.

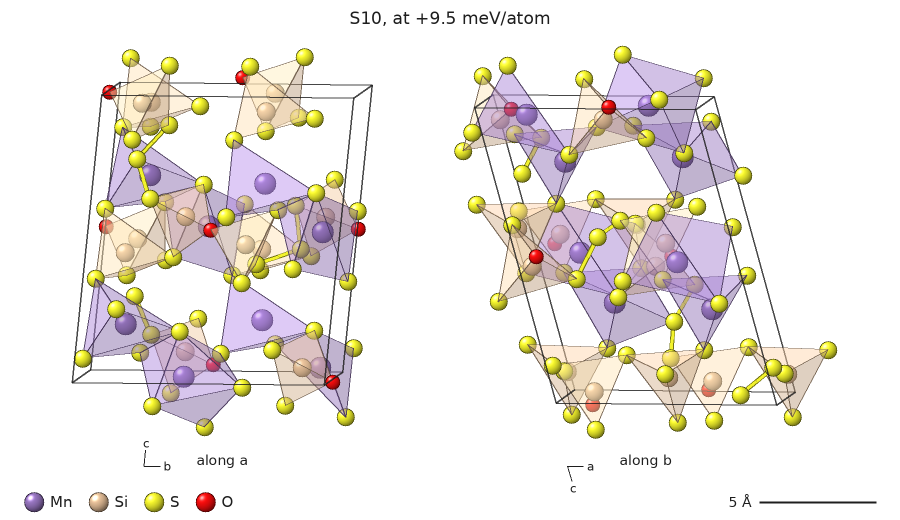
S10, at +9.5 meV/atom, seen along a (left) and along b (right), with its conventional cell outlined. Polyhedra are drawn round Mn and Si.

S11, with 15 atoms in the cell that was calculated:
P1; a 6.925, b 6.989, c 8.076, α 101.5, β 98.9, γ 112.3
Mn 0.041 0.319 0.079
Mn 0.526 0.639 0.092
Si 0.530 0.140 0.999
Si 0.412 0.340 0.385
Si 0.182 0.154 0.667
S 0.344 0.967 0.738
S 0.733 0.994 0.072
S 0.777 0.706 0.683
S 0.203 0.429 0.847
S 0.842 0.947 0.560
S 0.746 0.435 0.498
S 0.289 0.079 0.147
S 0.750 0.457 0.033
S 0.340 0.590 0.327
O 0.259 0.234 0.504
Mn has 4 or 5 S at 2.39–2.89 Å; Si has 4 S/O at 1.61–2.16 Å; S–S contacts of 2.07–2.08 Å.
Volume 22.85 Å³/atom. Energy +9.6 meV/atom.
By those neighbours, the Mn polyhedra share corners and edges with one another and form sheets; the Si polyhedra share corners with one another and form chains. All the bonds between cations and anions together form isolated groups and a three-dimensional network.

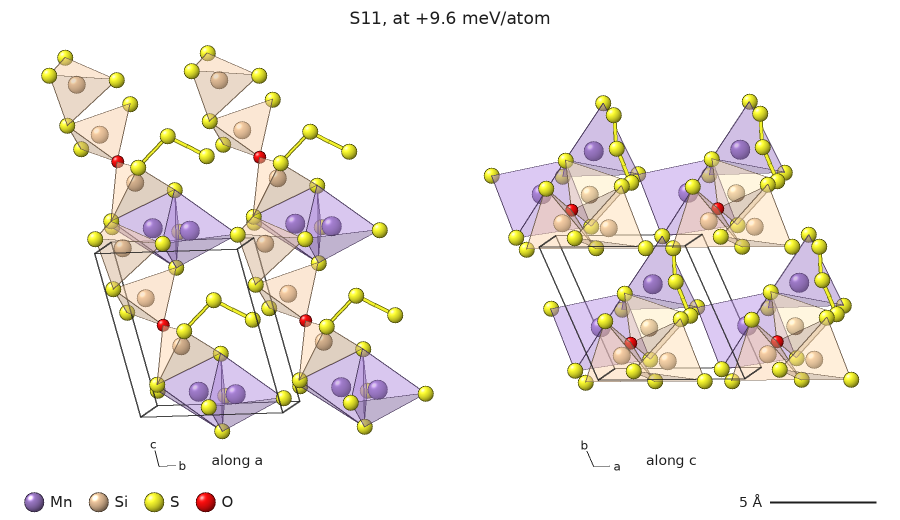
S11, at +9.6 meV/atom, seen along a (left) and along c (right), with its conventional cell outlined. Polyhedra are drawn round Mn and Si.

S12, with 30 atoms in the cell that was calculated:
P1; a 7.750, b 9.557, c 9.802, α 73.3, β 82.7, γ 81.8
Mn 0.136 0.182 0.904
Mn 0.533 0.105 0.992
Mn 0.641 0.680 0.399
Mn 0.037 0.604 0.489
Si 0.832 0.309 0.698
Si 0.181 0.154 0.233
Si 0.833 0.318 0.353
Si 0.335 0.803 0.192
Si 0.682 0.663 0.726
Si 0.332 0.825 0.845
S 0.286 0.682 0.053
S 0.822 0.175 0.910
S 0.399 0.302 0.383
S 0.893 0.536 0.311
S 0.613 0.331 0.233
S 0.342 0.089 0.407
S 0.109 0.967 0.180
S 0.587 0.870 0.160
S 0.297 0.289 0.044
S 0.785 0.182 0.564
S 0.329 0.662 0.402
S 0.898 0.814 0.873
S 0.388 0.042 0.811
S 0.114 0.837 0.724
S 0.837 0.602 0.903
S 0.608 0.474 0.679
S 0.084 0.374 0.667
S 0.802 0.792 0.536
O 0.992 0.235 0.271
O 0.493 0.749 0.759
Mn has 4 or 5 S at 2.39–2.89 Å; Si has 4 S/O at 1.61–2.16 Å; S–S contacts of 2.07–2.08 Å.
Volume 22.84 Å³/atom. Energy +9.6 meV/atom.
By those neighbours, the Mn polyhedra share corners and edges with one another and form sheets; the Si polyhedra share corners with one another and form chains. All the bonds between cations and anions together form isolated groups and a three-dimensional network.

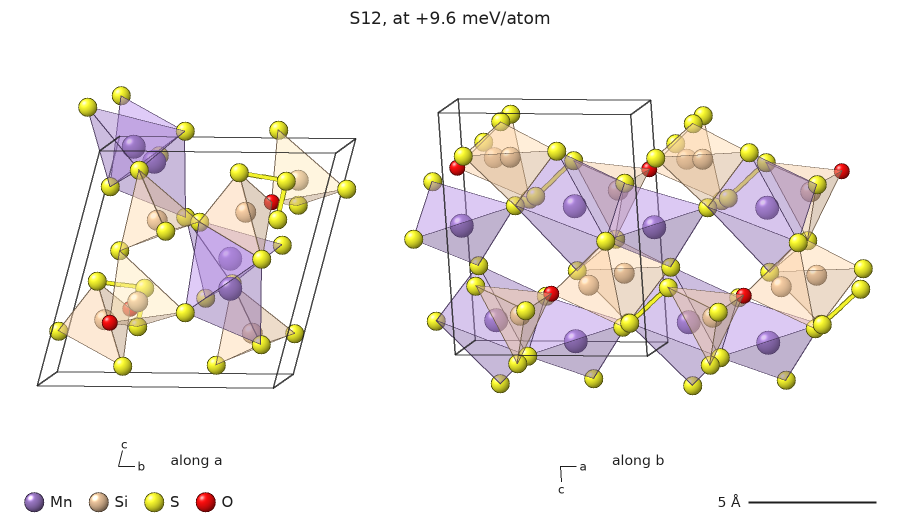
S12, at +9.6 meV/atom, seen along a (left) and along b (right), with its conventional cell outlined. Polyhedra are drawn round Mn and Si.

S13, with 60 atoms in the cell that was calculated:
P1; a 9.682, b 9.723, c 15.575, α 80.6, β 83.0, γ 72.9
Mn 0.080 0.825 0.944
Mn 0.974 0.890 0.744
Mn 0.603 0.343 0.679
Mn 0.510 0.410 0.982
Mn 0.060 0.832 0.452
Mn 0.983 0.895 0.246
Mn 0.595 0.317 0.186
Mn 0.506 0.402 0.478
Si 0.255 0.630 0.604
Si 0.750 0.840 0.910
Si 0.618 0.653 0.589
Si 0.795 0.195 0.838
Si 0.249 0.320 0.656
Si 0.150 0.160 0.836
Si 0.290 0.683 0.099
Si 0.720 0.880 0.405
Si 0.636 0.678 0.088
Si 0.810 0.216 0.336
Si 0.270 0.323 0.149
Si 0.167 0.158 0.328
S 0.943 0.303 0.867
S 0.082 0.819 0.606
S 0.716 0.862 0.700
S 0.710 0.457 0.539
S 0.774 0.648 0.678
S 0.589 0.884 0.818
S 0.804 0.023 0.947
S 0.831 0.142 0.712
S 0.946 0.700 0.869
S 0.430 0.639 0.676
S 0.587 0.341 0.839
S 0.211 0.108 0.530
S 0.170 0.950 0.810
S 0.283 0.135 0.943
S 0.097 0.302 0.574
S 0.328 0.639 0.970
S 0.464 0.230 0.606
S 0.968 0.304 0.370
S 0.080 0.826 0.102
S 0.555 0.851 0.506
S 0.737 0.880 0.191
S 0.690 0.464 0.061
S 0.779 0.660 0.187
S 0.587 0.938 0.295
S 0.792 0.050 0.446
S 0.851 0.153 0.211
S 0.912 0.720 0.378
S 0.428 0.791 0.139
S 0.610 0.378 0.331
S 0.132 0.169 0.048
S 0.177 0.941 0.323
S 0.320 0.171 0.414
S 0.100 0.386 0.064
S 0.302 0.502 0.201
S 0.301 0.614 0.472
S 0.473 0.210 0.093
O 0.674 0.781 0.001
O 0.232 0.240 0.754
O 0.210 0.492 0.663
O 0.230 0.219 0.234
Mn has 4 or 5 S at 2.39–2.88 Å; Si has 4 S/O at 1.61–2.19 Å; S–S contacts of 2.06–2.09 Å.
Volume 22.98 Å³/atom. Energy +9.9 meV/atom.
By those neighbours, the Mn polyhedra share corners and edges with one another and form sheets; the Si polyhedra share corners with one another and form chains. All the bonds between cations and anions together form isolated groups and a three-dimensional network.

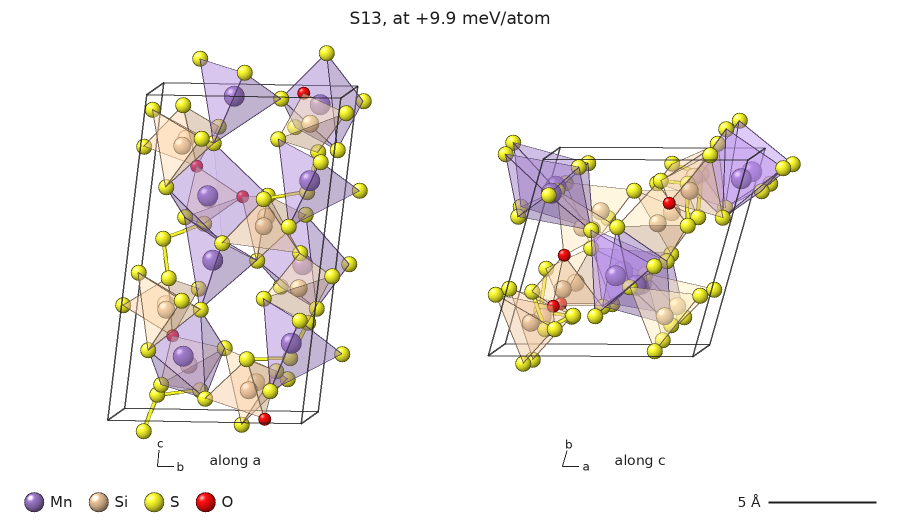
S13, at +9.9 meV/atom, seen along a (left) and along c (right), with its conventional cell outlined. Polyhedra are drawn round Mn and Si.

S14, with 60 atoms in the cell that was calculated:
P1; a 6.689, b 7.197, c 30.305, α 86.7, β 88.2, γ 69.2
Mn 0.503 0.710 0.795
Mn 0.009 0.379 0.795
Mn 0.798 0.475 0.541
Mn 0.295 0.130 0.545
Mn 0.118 0.197 0.284
Mn 0.620 0.858 0.289
Mn 0.212 0.115 0.061
Mn 0.578 0.615 0.049
Si 0.807 0.700 0.875
Si 0.501 0.980 0.945
Si 0.999 0.871 0.774
Si 0.113 0.479 0.620
Si 0.785 0.736 0.691
Si 0.310 0.617 0.516
Si 0.428 0.190 0.367
Si 0.098 0.457 0.436
Si 0.613 0.352 0.263
Si 0.695 0.932 0.121
Si 0.396 0.214 0.182
Si 0.707 0.201 0.020
S 0.132 0.619 0.897
S 0.902 0.375 0.021
S 0.217 0.580 0.770
S 0.734 0.930 0.822
S 0.206 0.146 0.912
S 0.359 0.877 0.998
S 0.727 0.467 0.853
S 0.198 0.029 0.788
S 0.273 0.345 0.869
S 0.433 0.351 0.646
S 0.836 0.990 0.714
S 0.519 0.323 0.521
S 0.046 0.693 0.564
S 0.485 0.864 0.656
S 0.732 0.525 0.735
S 0.003 0.255 0.603
S 0.500 0.790 0.525
S 0.554 0.077 0.616
S 0.750 0.067 0.391
S 0.161 0.712 0.454
S 0.830 0.060 0.263
S 0.359 0.415 0.313
S 0.805 0.582 0.399
S 0.026 0.268 0.484
S 0.322 0.969 0.346
S 0.814 0.514 0.272
S 0.875 0.798 0.361
S 0.938 0.768 0.166
S 0.425 0.474 0.206
S 0.715 0.134 0.952
S 0.404 0.358 0.044
S 0.097 0.295 0.146
S 0.361 0.996 0.227
S 0.449 0.823 0.112
S 0.875 0.937 0.060
S 0.107 0.564 0.121
O 0.643 0.799 0.914
O 0.980 0.624 0.658
O 0.294 0.321 0.406
O 0.591 0.140 0.146
Mn has 4 to 6 S at 2.40–2.97 Å; Si has 4 S/O at 1.61–2.19 Å; S–S contacts of 2.05–2.08 Å.
Volume 22.69 Å³/atom. Energy +10.7 meV/atom.
By those neighbours, the Mn polyhedra share corners and edges with one another and form sheets; the Si polyhedra share corners with one another and form chains. All the bonds between cations and anions together form isolated groups and a three-dimensional network.

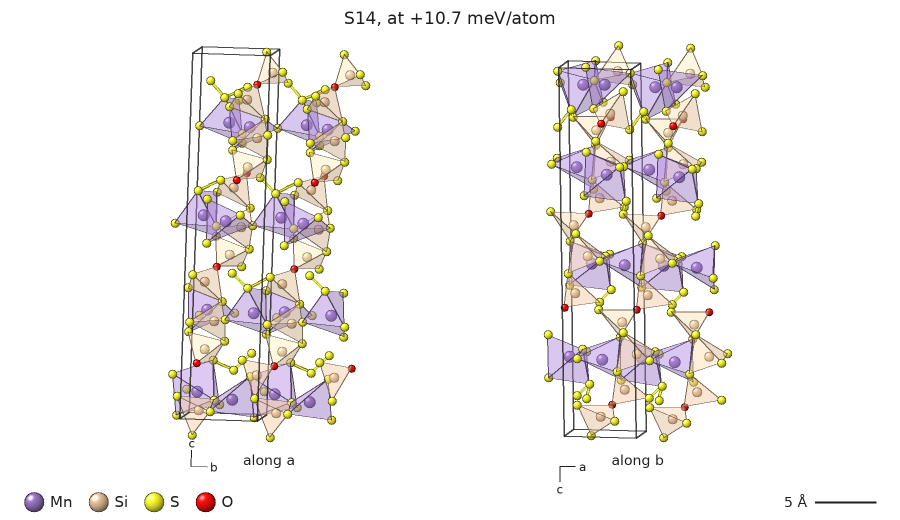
S14, at +10.7 meV/atom, seen along a (left) and along b (right), with its conventional cell outlined. Polyhedra are drawn round Mn and Si.

S15, with 30 atoms in the cell that was calculated:
P1; a 7.106, b 8.059, c 12.808, α 74.5, β 80.9, γ 80.7
Mn 0.396 0.845 0.655
Mn 0.494 0.826 0.906
Mn 0.896 0.884 0.154
Mn 0.990 0.824 0.409
Si 0.283 0.521 0.863
Si 0.219 0.245 0.740
Si 0.000 0.920 0.897
Si 0.714 0.529 0.385
Si 0.712 0.218 0.234
Si 0.500 0.881 0.405
S 0.775 0.392 0.547
S 0.944 0.158 0.778
S 0.684 0.918 0.505
S 0.075 0.737 0.795
S 0.229 0.399 0.574
S 0.467 0.068 0.736
S 0.551 0.601 0.797
S 0.226 0.926 0.489
S 0.959 0.539 0.584
S 0.253 0.424 0.037
S 0.528 0.029 0.236
S 0.190 0.922 0.006
S 0.559 0.352 0.348
S 0.720 0.382 0.070
S 0.993 0.095 0.243
S 0.969 0.615 0.294
S 0.742 0.876 0.998
S 0.459 0.538 0.080
O 0.229 0.365 0.821
O 0.538 0.684 0.388
Mn has 5 S at 2.41–2.85 Å; Si has 4 S/O at 1.61–2.18 Å; S–S contacts of 2.06–2.08 Å.
Volume 23.08 Å³/atom. Energy +10.8 meV/atom.
By those neighbours, the Mn polyhedra share corners and edges with one another and form sheets; the Si polyhedra share corners with one another and form chains. All the bonds between cations and anions together form a three-dimensional network.

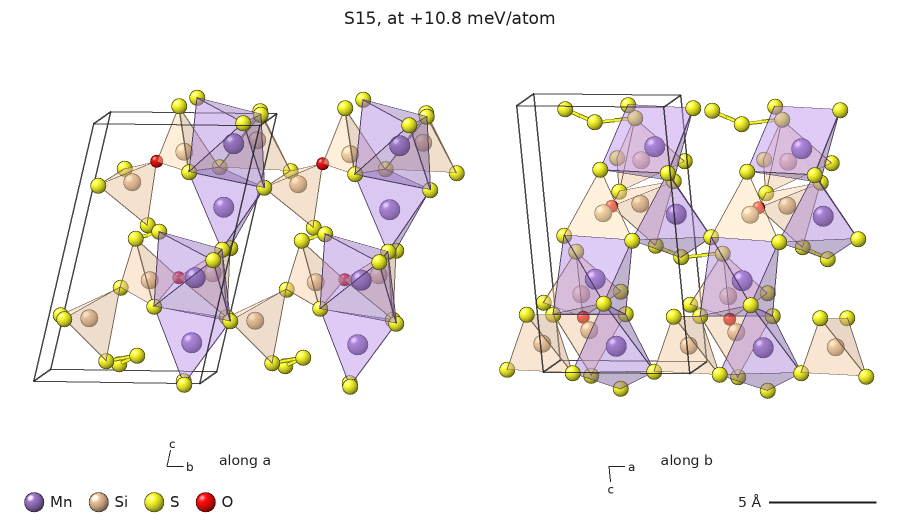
S15, at +10.8 meV/atom, seen along a (left) and along b (right), with its conventional cell outlined. Polyhedra are drawn round Mn and Si.

S16, with 30 atoms in the cell that was calculated:
P1; a 7.632, b 9.408, c 10.193, α 73.7, β 79.7, γ 83.5
Mn 0.597 0.717 0.448
Mn 0.026 0.800 0.371
Mn 0.126 0.170 0.914
Mn 0.539 0.281 0.868
Si 0.713 0.064 0.402
Si 0.848 0.633 0.136
Si 0.277 0.518 0.617
Si 0.197 0.548 0.943
Si 0.334 0.151 0.616
Si 0.820 0.958 0.082
S 0.419 0.681 0.922
S 0.541 0.478 0.654
S 0.088 0.615 0.755
S 0.518 0.236 0.439
S 0.671 0.472 0.137
S 0.415 0.064 0.809
S 0.761 0.865 0.549
S 0.820 0.129 0.898
S 0.639 0.533 0.931
S 0.941 0.196 0.357
S 0.134 0.328 0.631
S 0.079 0.941 0.125
S 0.609 0.002 0.242
S 0.187 0.979 0.594
S 0.866 0.593 0.346
S 0.263 0.322 0.025
S 0.306 0.658 0.414
S 0.159 0.046 0.387
O 0.767 0.800 0.066
O 0.040 0.607 0.048
Mn has 5 S at 2.43–2.91 Å; Si has 4 S/O at 1.61–2.18 Å; S–S contacts of 2.06–2.07 Å.
Volume 22.99 Å³/atom. Energy +12.7 meV/atom.
By those neighbours, the Mn polyhedra share corners and edges with one another and form sheets; the Si polyhedra share corners with one another and form chains. All the bonds between cations and anions together form a three-dimensional network.

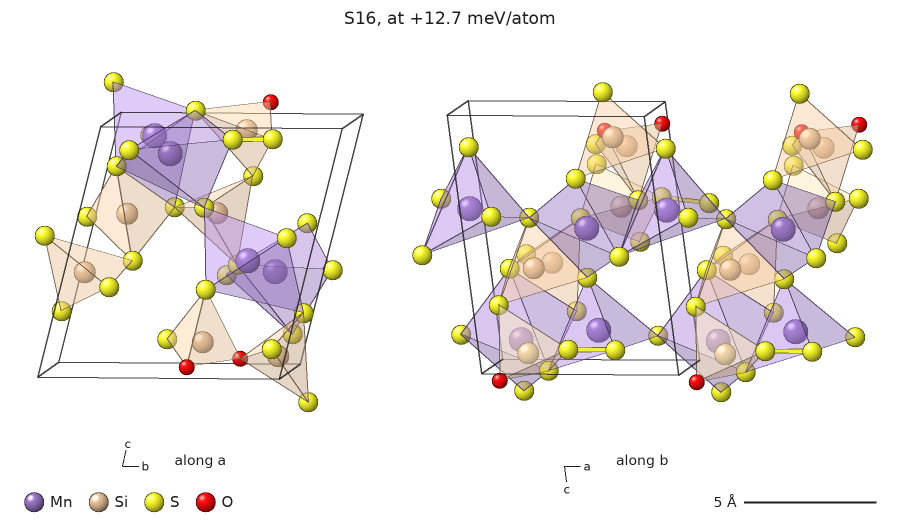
S16, at +12.7 meV/atom, seen along a (left) and along b (right), with its conventional cell outlined. Polyhedra are drawn round Mn and Si.

S17, with 30 atoms in the cell that was calculated:
P1; a 7.159, b 7.958, c 12.655, α 75.3, β 83.2, γ 83.4
Mn 0.395 0.901 0.650
Mn 0.495 0.840 0.910
Mn 0.893 0.893 0.150
Mn 0.991 0.832 0.411
Si 0.234 0.514 0.875
Si 0.248 0.240 0.738
Si 0.996 0.900 0.898
Si 0.717 0.527 0.388
Si 0.716 0.218 0.236
Si 0.513 0.877 0.407
S 0.796 0.388 0.548
S 0.042 0.068 0.735
S 0.699 0.920 0.510
S 0.968 0.662 0.854
S 0.247 0.414 0.577
S 0.514 0.103 0.740
S 0.473 0.635 0.792
S 0.245 0.937 0.482
S 0.979 0.541 0.588
S 0.270 0.411 0.047
S 0.538 0.017 0.235
S 0.190 0.907 0.007
S 0.560 0.342 0.351
S 0.730 0.391 0.075
S 0.993 0.104 0.245
S 0.961 0.623 0.293
S 0.736 0.967 0.980
S 0.478 0.545 0.080
O 0.196 0.345 0.833
O 0.544 0.676 0.395
Mn has 4 or 5 S at 2.43–2.81 Å; Si has 4 S/O at 1.61–2.17 Å; S–S contacts of 2.06–2.08 Å.
Volume 22.99 Å³/atom. Energy +12.9 meV/atom.
By those neighbours, the Mn polyhedra share corners and edges with one another and form sheets; the Si polyhedra share corners with one another and form chains. All the bonds between cations and anions together form a three-dimensional network.

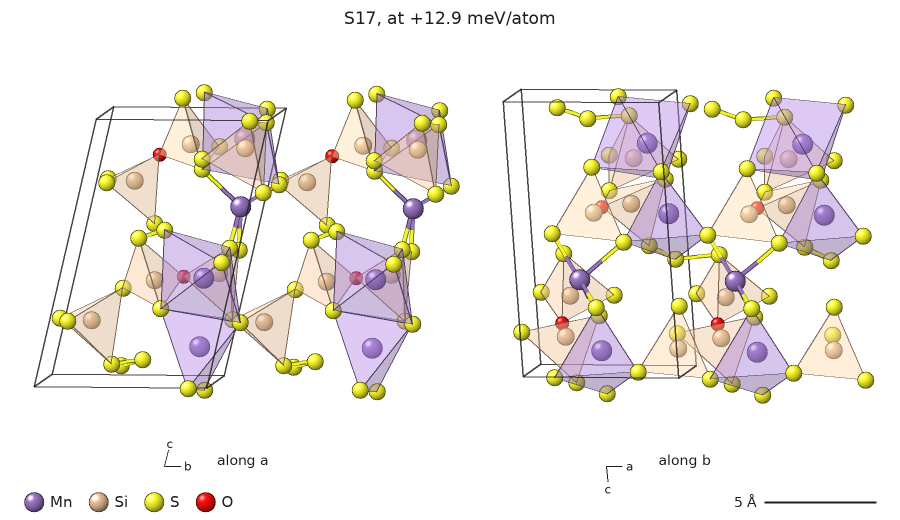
S17, at +12.9 meV/atom, seen along a (left) and along b (right), with its conventional cell outlined. Polyhedra are drawn round Mn and Si where four to nine neighbours enclose it.

S18, with 60 atoms in the cell that was calculated:
P1; a 9.958, b 11.486, c 13.113, α 77.5, β 71.2, γ 83.4
Mn 0.583 0.978 0.347
Mn 0.633 0.124 0.089
Mn 0.080 0.963 0.848
Mn 0.125 0.116 0.589
Mn 0.050 0.442 0.341
Mn 0.118 0.616 0.089
Mn 0.571 0.478 0.843
Mn 0.627 0.619 0.585
Si 0.565 0.826 0.128
Si 0.376 0.606 0.258
Si 0.410 0.413 0.099
Si 0.103 0.819 0.608
Si 0.875 0.587 0.760
Si 0.392 0.901 0.590
Si 0.063 0.326 0.128
Si 0.875 0.116 0.256
Si 0.902 0.896 0.101
Si 0.600 0.321 0.612
Si 0.368 0.089 0.764
Si 0.891 0.397 0.592
S 0.074 0.865 0.449
S 0.489 0.444 0.223
S 0.372 0.065 0.490
S 0.235 0.300 0.198
S 0.371 0.607 0.424
S 0.164 0.633 0.264
S 0.470 0.968 0.207
S 0.595 0.832 0.512
S 0.084 0.049 0.408
S 0.113 0.363 0.952
S 0.868 0.400 0.761
S 0.368 0.564 0.991
S 0.074 0.632 0.645
S 0.874 0.592 0.924
S 0.682 0.673 0.751
S 0.978 0.939 0.705
S 0.570 0.317 0.998
S 0.085 0.547 0.915
S 0.583 0.367 0.449
S 0.895 0.928 0.260
S 0.868 0.558 0.488
S 0.761 0.752 0.153
S 0.879 0.121 0.418
S 0.672 0.180 0.255
S 0.930 0.462 0.197
S 0.091 0.326 0.511
S 0.580 0.552 0.412
S 0.590 0.867 0.954
S 0.365 0.901 0.761
S 0.867 0.049 0.992
S 0.566 0.135 0.649
S 0.365 0.099 0.926
S 0.172 0.168 0.756
S 0.474 0.446 0.702
S 0.105 0.831 0.018
S 0.574 0.050 0.918
O 0.466 0.714 0.173
O 0.270 0.812 0.602
O 0.000 0.193 0.164
O 0.765 0.309 0.610
Mn has 4 or 5 S at 2.41–2.91 Å (uncounted ones from 2.98); Si has 4 S/O at 1.61–2.18 Å; S–S contacts of 2.05–2.08 Å.
Volume 23.08 Å³/atom. Energy +13.1 meV/atom.
By those neighbours, the Mn polyhedra share corners and edges with one another and form sheets; the Si polyhedra share corners with one another and form chains. All the bonds between cations and anions together form a three-dimensional network.

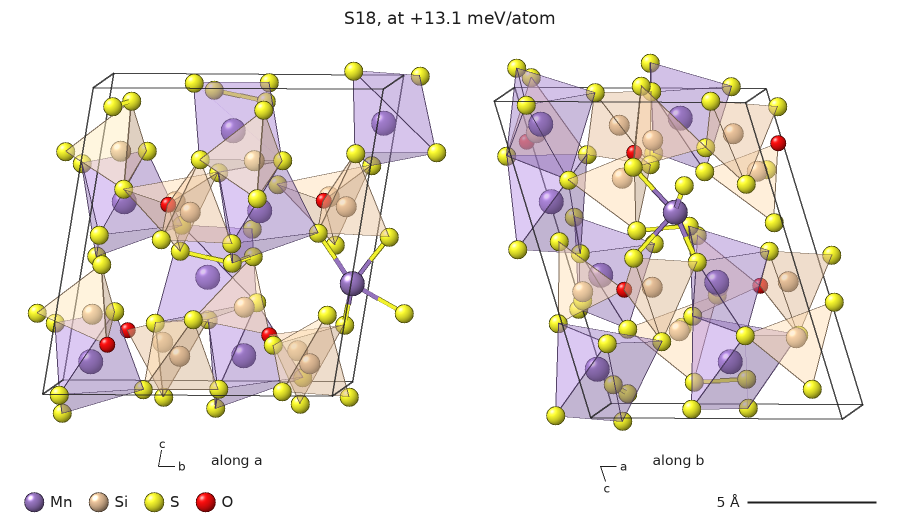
S18, at +13.1 meV/atom, seen along a (left) and along b (right), with its conventional cell outlined. Polyhedra are drawn round Mn and Si where four to nine neighbours enclose it.

S19, with 60 atoms in the cell that was calculated:
P1; a 9.799, b 11.578, c 13.219, α 77.0, β 71.5, γ 82.3
Mn 0.164 0.378 0.526
Mn 0.074 0.215 0.770
Mn 0.662 0.902 0.508
Mn 0.597 0.256 0.270
Mn 0.157 0.857 0.011
Mn 0.077 0.710 0.260
Mn 0.655 0.405 0.026
Mn 0.591 0.728 0.748
Si 0.292 0.923 0.751
Si 0.178 0.017 0.212
Si 0.326 0.736 0.585
Si 0.867 0.971 0.263
Si 0.634 0.022 0.711
Si 0.807 0.257 0.601
Si 0.277 0.422 0.269
Si 0.163 0.502 0.720
Si 0.336 0.247 0.086
Si 0.806 0.439 0.768
Si 0.611 0.545 0.231
Si 0.834 0.786 0.090
S 0.860 0.962 0.103
S 0.149 0.024 0.860
S 0.383 0.916 0.361
S 0.545 0.716 0.579
S 0.313 0.746 0.424
S 0.192 0.019 0.369
S 0.876 0.811 0.371
S 0.258 0.855 0.159
S 0.190 0.881 0.645
S 0.683 0.062 0.349
S 0.774 0.991 0.888
S 0.018 0.203 0.604
S 0.834 0.304 0.430
S 0.562 0.003 0.884
S 0.459 0.036 0.641
S 0.344 0.283 0.377
S 0.773 0.878 0.660
S 0.687 0.402 0.671
S 0.115 0.519 0.369
S 0.320 0.477 0.887
S 0.542 0.218 0.108
S 0.366 0.296 0.913
S 0.105 0.503 0.889
S 0.984 0.535 0.653
S 0.856 0.298 0.883
S 0.276 0.345 0.676
S 0.180 0.370 0.164
S 0.674 0.559 0.864
S 0.633 0.732 0.201
S 0.617 0.327 0.442
S 0.019 0.674 0.099
S 0.842 0.813 0.921
S 0.562 0.507 0.407
S 0.440 0.540 0.159
S 0.351 0.776 0.858
S 0.771 0.421 0.164
O 0.261 0.611 0.651
O 0.007 0.050 0.227
O 0.706 0.146 0.654
O 0.267 0.119 0.119
Mn has 4 or 5 S at 2.39–2.83 Å; Si has 4 S/O at 1.61–2.19 Å; S–S contacts of 2.06–2.09 Å.
Volume 23.05 Å³/atom. Energy +13.2 meV/atom.
By those neighbours, the Mn polyhedra share corners and edges with one another and form sheets; the Si polyhedra share corners with one another and form chains. All the bonds between cations and anions together form isolated groups and a three-dimensional network.

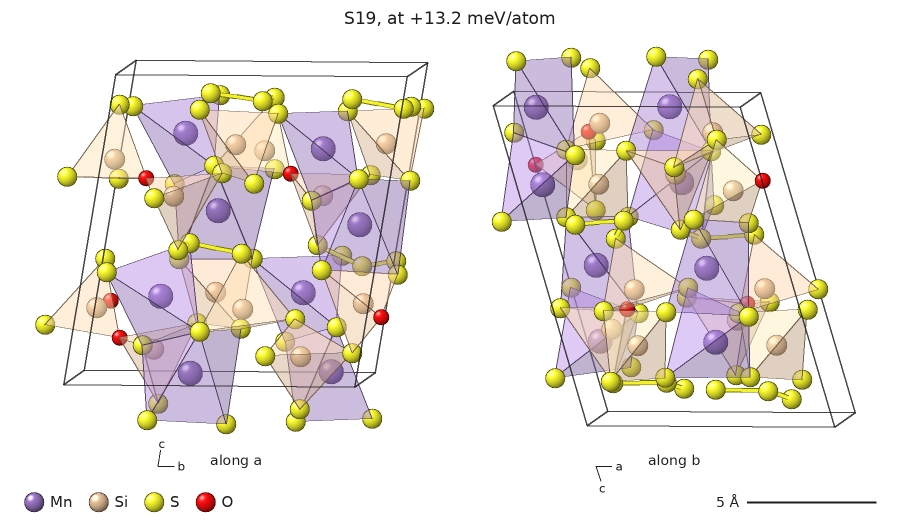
S19, at +13.2 meV/atom, seen along a (left) and along b (right), with its conventional cell outlined. Polyhedra are drawn round Mn and Si.

S20, with 60 atoms in the cell that was calculated:
P1; a 9.944, b 11.468, c 13.030, α 77.4, β 71.9, γ 82.1
Mn 0.161 0.372 0.524
Mn 0.077 0.212 0.774
Mn 0.669 0.912 0.506
Mn 0.595 0.252 0.270
Mn 0.164 0.834 0.005
Mn 0.075 0.710 0.267
Mn 0.657 0.416 0.024
Mn 0.598 0.730 0.740
Si 0.296 0.924 0.755
Si 0.179 0.020 0.194
Si 0.331 0.740 0.581
Si 0.841 0.965 0.248
Si 0.628 0.026 0.724
Si 0.803 0.257 0.610
Si 0.277 0.416 0.265
Si 0.176 0.504 0.715
Si 0.353 0.242 0.075
Si 0.823 0.451 0.767
Si 0.605 0.540 0.239
Si 0.824 0.787 0.107
S 0.154 0.021 0.870
S 0.352 0.930 0.360
S 0.549 0.726 0.568
S 0.303 0.753 0.422
S 0.159 0.022 0.361
S 0.985 0.101 0.166
S 0.893 0.832 0.372
S 0.255 0.849 0.155
S 0.194 0.884 0.647
S 0.649 0.043 0.337
S 0.750 0.002 0.918
S 0.013 0.199 0.609
S 0.821 0.288 0.438
S 0.551 0.997 0.899
S 0.459 0.041 0.648
S 0.341 0.274 0.374
S 0.771 0.886 0.665
S 0.702 0.416 0.669
S 0.110 0.510 0.366
S 0.341 0.471 0.876
S 0.556 0.225 0.096
S 0.374 0.287 0.902
S 0.127 0.506 0.886
S 0.997 0.543 0.648
S 0.871 0.310 0.884
S 0.276 0.341 0.672
S 0.192 0.366 0.151
S 0.695 0.575 0.862
S 0.624 0.728 0.211
S 0.607 0.316 0.450
S 0.006 0.671 0.108
S 0.840 0.828 0.934
S 0.554 0.498 0.416
S 0.437 0.538 0.163
S 0.360 0.770 0.853
S 0.766 0.418 0.171
O 0.827 0.911 0.146
O 0.276 0.611 0.645
O 0.697 0.153 0.676
O 0.297 0.109 0.112
Mn has 4 or 5 S at 2.38–2.84 Å; Si has 4 S/O at 1.61–2.19 Å; S–S contacts of 2.06–2.09 Å.
Volume 22.90 Å³/atom. Energy +13.3 meV/atom.

S21, with 60 atoms in the cell that was calculated:
P1; a 6.935, b 13.030, c 16.151, α 101.9, β 101.5, γ 102.2
Mn 0.827 0.350 0.422
Mn 0.924 0.102 0.410
Mn 0.293 0.851 0.421
Mn 0.417 0.607 0.416
Mn 0.820 0.844 0.927
Mn 0.905 0.599 0.919
Mn 0.289 0.336 0.911
Mn 0.416 0.096 0.921
Si 0.499 0.155 0.264
Si 0.334 0.773 0.631
Si 0.450 0.111 0.464
Si 0.024 0.106 0.768
Si 0.815 0.232 0.609
Si 0.946 0.608 0.474
Si 0.491 0.642 0.768
Si 0.337 0.284 0.127
Si 0.430 0.600 0.969
Si 0.025 0.631 0.267
Si 0.830 0.745 0.134
Si 0.949 0.104 0.978
S 0.960 0.932 0.750
S 0.010 0.729 0.593
S 0.147 0.005 0.979
S 0.399 0.217 0.378
S 0.411 0.939 0.705
S 0.494 0.781 0.534
S 0.820 0.196 0.295
S 0.666 0.998 0.967
S 0.247 0.913 0.795
S 0.364 0.988 0.199
S 0.602 0.997 0.420
S 0.920 0.704 0.377
S 0.830 0.084 0.644
S 0.067 0.004 0.181
S 0.011 0.270 0.531
S 0.333 0.186 0.796
S 0.177 0.017 0.476
S 0.928 0.894 0.240
S 0.953 0.456 0.231
S 0.012 0.234 0.091
S 0.146 0.510 0.470
S 0.409 0.712 0.886
S 0.405 0.454 0.189
S 0.492 0.276 0.029
S 0.812 0.684 0.800
S 0.661 0.501 0.455
S 0.235 0.432 0.279
S 0.353 0.472 0.714
S 0.509 0.713 0.095
S 0.610 0.494 0.946
S 0.918 0.190 0.874
S 0.053 0.489 0.687
S 0.993 0.765 0.040
S 0.336 0.706 0.300
S 0.143 0.494 0.953
S 0.891 0.363 0.726
O 0.409 0.703 0.697
O 0.576 0.202 0.556
O 0.421 0.226 0.200
O 0.889 0.655 0.183
Mn has 4 or 5 S at 2.38–2.97 Å; Si has 4 S/O at 1.61–2.20 Å; S–S contacts of 2.06–2.10 Å.
Volume 22.50 Å³/atom. Energy +13.6 meV/atom.

S23, with 15 atoms in the cell that was calculated:
P1; a 7.121, b 7.132, c 8.435, α 69.2, β 69.2, γ 62.1
Mn 0.262 0.528 0.459
Mn 0.807 0.250 0.422
Si 0.757 0.742 0.528
Si 0.699 0.738 0.129
Si 0.443 0.027 0.839
S 0.138 0.268 0.142
S 0.475 0.776 0.741
S 0.047 0.596 0.025
S 0.576 0.494 0.208
S 0.111 0.110 0.993
S 0.610 0.929 0.309
S 0.480 0.312 0.675
S 0.972 0.862 0.540
S 0.961 0.413 0.529
O 0.608 0.929 0.967
Mn has 4 or 5 S at 2.42–2.69 Å; Si has 4 S/O at 1.62–2.16 Å; S–S contacts of 2.06–2.07 Å.
Volume 22.97 Å³/atom. Energy +13.7 meV/atom.
By those neighbours, the Mn polyhedra share corners and edges with one another and form sheets; the Si polyhedra share corners with one another and form chains. All the bonds between cations and anions together form a three-dimensional network.

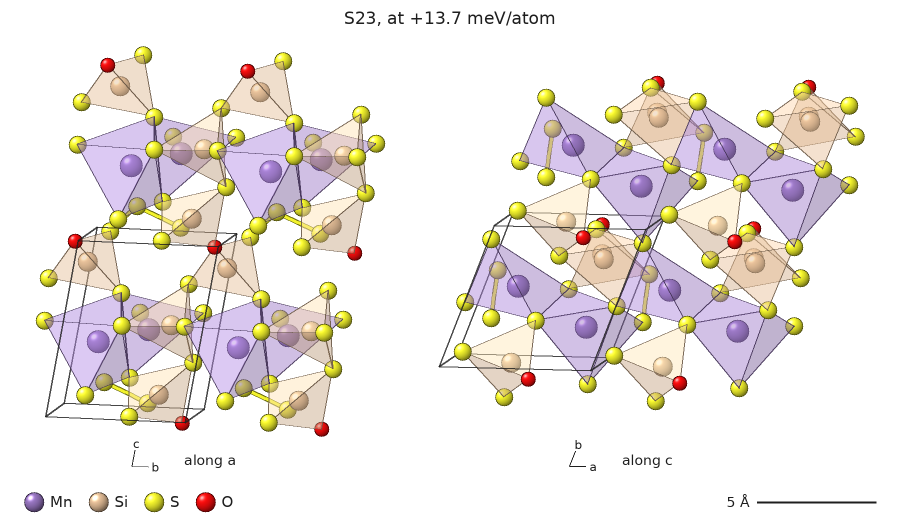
S23, at +13.7 meV/atom, seen along a (left) and along c (right), with its conventional cell outlined. Polyhedra are drawn round Mn and Si.

The lowest state's formation energy from the elements is -0.952 eV per atom. It lies at +77.8 meV/atom against the lowest mixture of the competing phases that were tried. At 0 K in this potential, Mn2Si3S9O is unstable against decomposition into Mn2SiS4, SiO2, SiS2 and S. In this potential, at 100, 200, 300 and 450 K Mn2Si3S9O is unstable, and would split into Mn2SiS4, S, SiO2 and SiS2; at 600, 750 and 900 K it is unstable, and would split into Mn2SiS4, SiO2, SiS2 and S8 gas.
